# Growing a film: the amorphous limit and substrates: Cs8Sr2Mn2HgPb3Br24, polymorph F2

The nominal charges in Cs8Sr2Mn2HgPb3Br24 are Cs +1, Sr +2, Mn +2, Hg +2, Pb +2 and Br -1.

Five copies of S1, of 120 atoms each, were melted in the learned potential at 2000 K, which is superheated and no melting point, and held there for 8 ps. Each liquid was relaxed as it stood, and also cooled from 1500 to 400 K at 34.4 K/ps and then relaxed.

To melt it, the crystal was expanded and heated in steps. The slowest element's mean square displacement in each step, as the median of the five, and then in each held liquid over its second half:
```
1200 K  1.18 Å²
1600 K  3.56 Å²
2000 K  4.20 Å²
in the liquids: 14.7 5.4 8.9 4.9 6.3 Å²
```

Energies in meV/atom at 0 K. Strongest Bragg peak (S1 has 0.91; above 0.5 not counted as a glass). Share of the nominal anions bonded to another one.
```
melt  quench   E - E(S1)  V/V(S1)  Bragg peak  paired anions
   1  at once      +66.7     1.08        0.14           0.00
   2  at once      +62.5     1.10        0.16           0.00
   3  at once      +55.6     1.10        0.13           0.00
   4  at once      +63.2     1.10        0.16           0.00
   5  at once      +67.2     1.09        0.14           0.00
   1  cooled       +60.1     1.13        0.14           0.00
   2  cooled       +50.1     1.12        0.19           0.00
   3  cooled       +56.9     1.11        0.10           0.00
   4  cooled       +64.5     1.13        0.14           0.00
   5  cooled       +64.3     1.13        0.12           0.00
at once: 5 glasses, lowest +55.6, mean +63.0, standard deviation 4.6
cooled: 5 glasses, lowest +50.1, mean +59.2, standard deviation 6.0
```

The samples are small and were cooled in picoseconds, so a real amorphous film would lie lower, and the limit is an upper bound. The standard deviation is between melts, and leaves out the error of the potential. Only lattices were compared, with nothing calculated of the interface or of reactions at it. Matches in large cells often arise by chance.

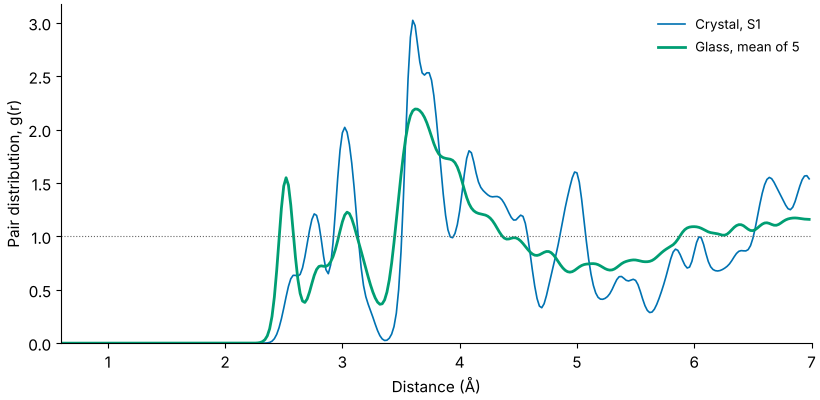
The pair distribution of all atoms in S1 and in the cooled glasses, broadened by 0.05 Å.

Each close polymorph's matches follow. Planes are indexed in the conventional cell on the first line, and a positive strain stretches the film.

```
F2: C2/m, a b c 15.993 22.917 7.994, angles 90.0 90.0 90.0, from DFT, at this ordering's positions with shared sites taken as one
substrate  face        film plane  cells, film:substrate  area (Å²)  film's strains (%)
MgO        (1 1 1)     (1 1 0)                      1:14      106.3  -2.02 -2.91
Ge         (1 1 1)     (1 1 0)                       1:8      110.7  +0.03 -0.88
GaAs       (1 1 1)     (1 1 0)                       1:8      110.6  -0.05 -0.96
CdTe       (1 1 1)     (1 1 0)                       1:6      110.6  -0.05 -0.96
SiC        (0 0 0 1)   (1 1 0)                      1:14      114.6  +1.74 +0.81
AlN        (0 0 0 1)   (1 1 0)                      1:14      116.6  +2.65 +1.72
substrates that match: 7 of 29, the first 6 shown
```

```
F3: P1, a b c 8.951 10.647 16.427, angles 89.1 89.9 65.2, from DFT, at this ordering's positions with shared sites taken as one
substrates that match: 0 of 29
```

```
S242: P1, a b c 11.183 11.420 11.427, angles 89.4 89.7 89.9, from DFT
substrates that match: 0 of 29
```

```
S594: P1, a b c 11.764 12.636 12.709, angles 77.4 62.5 62.3, from DFT
substrates that match: 0 of 29
```

```
S839: P1, a b c 11.586 12.691 12.732, angles 113.3 117.1 90.0, from DFT
substrates that match: 0 of 29
```

```
S446: P1, a b c 11.369 11.405 13.808, angles 113.5 113.9 90.4, from DFT
substrates that match: 0 of 29
```

```
S369: Pm, a b c 13.534 7.943 14.484, angles 90.0 107.1 90.0, from DFT
substrate  face        film plane  cells, film:substrate  area (Å²)  film's strains (%)
MgO        (1 1 1)     (0 0 1)                      1:14      106.3  +0.23 -1.39
CdTe       (1 1 1)     (0 0 1)                       1:6      110.6  +2.24 +0.59
GaAs       (1 1 1)     (0 0 1)                       1:8      110.6  +2.25 +0.59
Ge         (1 1 1)     (0 0 1)                       1:8      110.7  +2.33 +0.67
SiC        (0 0 0 1)   (1 0 0)                      1:14      114.6  +2.39 -2.74
substrates that match: 5 of 29
```

```
S754: Cm, a b c 22.721 11.654 12.619, angles 90.0 117.0 90.0, from DFT
substrates that match: 0 of 29
```

```
S228: P1, a b c 9.285 10.497 17.103, angles 81.9 74.5 64.1, from DFT
substrate  face        film plane  cells, film:substrate  area (Å²)  film's strains (%)
KBr        (0 0 1)     (0 0 1)                       1:4       85.5  -0.38 -2.16
CdTe       (0 0 1)     (0 0 1)                       1:4       85.1  -0.58 -2.36
MgF2       (0 0 1)     (0 0 1)                       1:4       84.5  -0.96 -2.74
TiO2       (0 0 1)     (0 0 1)                       1:4       84.0  -1.23 -3.00
substrates that match: 4 of 29
```

```
S295: P1, a b c 9.218 10.565 17.099, angles 84.2 74.5 64.7, from DFT
substrates that match: 0 of 29
```

Those substrates' conventional cells, in Å, as relaxed in r²SCAN+rVV10:
```
MgO      Fm-3m     4.187 4.187 4.187
Ge       Fd-3m     5.654 5.654 5.654
GaAs     F-43m     5.649 5.649 5.649
CdTe     F-43m     6.523 6.523 6.523
SiC      P6_3mc    3.074 3.074 10.063
AlN      P6_3mc    3.101 3.101 4.969
KBr      Fm-3m     6.537 6.537 6.537
MgF2     P4_2/mnm  4.595 4.595 3.030
TiO2     P4_2/mnm  4.583 4.583 2.951
```
